# Raman spectrum: KGdAl8O14, polymorph F1

The nominal charges in KGdAl8O14 are K +1, Gd +3, Al +3 and O -2.

The state of this polymorph that was run is F1-1.

## The Raman tensors

A vibration scatters light if it changes the polarisability. The modes are from r²SCAN+rVV10 with a Hubbard U of 3.2 eV on Gd. Each allowed mode was frozen in, by 0.03 Å for the atom that moves most and in both senses, and ε∞ was calculated for both in HSE06, in our DFT code, on a mesh of 3×2×1 k-points. The slope of the polarisability is V/4π times that of ε∞, and was averaged over the symmetry. This took the place of third-order perturbation theory, which was used only without spin.

The log of the vibrations tells of the spins and the U.

Our DFT code returned these values of ε∞, as xx, yy, zz, yz, xz and xy, with the normal coordinate Q in Å √amu:

| cm⁻¹ | Symmetry | Q | At +Q | At −Q |
| --- | --- | --- | --- | --- |
| 56.4 | Ag | 0.5578 | 2.871256 2.955613 2.883548 0.000000 0.001405 0.000000 | 2.871081 2.953991 2.882419 0.000000 0.009773 0.000000 |
| 101.0 | Ag | 0.6294 | 2.873797 2.955951 2.883174 0.000000 0.005564 0.000000 | 2.868892 2.954033 2.883014 0.000000 0.005701 0.000000 |
| 111.6 | Bg | 0.5742 | 2.871362 2.954924 2.883064 0.000913 0.005645 -0.000607 | 2.871362 2.954924 2.883064 -0.000913 0.005645 0.000607 |
| 116.2 | Ag | 0.2823 | 2.871591 2.954846 2.882392 0.000000 0.006178 0.000000 | 2.871174 2.955189 2.883750 0.000000 0.005100 0.000000 |
| 127.1 | Ag | 0.3210 | 2.870668 2.955428 2.883453 0.000000 0.005357 0.000000 | 2.872107 2.954629 2.882723 0.000000 0.005909 0.000000 |
| 151.5 | Ag | 0.2502 | 2.872050 2.954703 2.883394 0.000000 0.004429 0.000000 | 2.870784 2.955370 2.882834 0.000000 0.006810 0.000000 |
| 160.2 | Ag | 0.2648 | 2.871017 2.954315 2.883847 0.000000 0.007686 0.000000 | 2.871764 2.955590 2.882286 0.000000 0.003584 0.000000 |
| 172.4 | Bg | 0.4762 | 2.871419 2.955120 2.883221 -0.000882 0.005620 0.001449 | 2.871419 2.955120 2.883221 0.000882 0.005620 -0.001449 |
| 203.2 | Ag | 0.4741 | 2.871367 2.952950 2.881043 0.000000 0.005323 0.000000 | 2.871744 2.957501 2.885622 0.000000 0.005924 0.000000 |
| 212.2 | Bg | 0.3129 | 2.871390 2.954993 2.883078 0.000088 0.005642 -0.000491 | 2.871390 2.954993 2.883078 -0.000088 0.005642 0.000491 |
| 219.4 | Ag | 0.2348 | 2.870221 2.954707 2.884088 0.000000 0.004578 0.000000 | 2.872659 2.955469 2.882112 0.000000 0.006689 0.000000 |
| 229.3 | Bg | 0.4850 | 2.871614 2.955326 2.883341 0.000879 0.005623 0.000363 | 2.871614 2.955326 2.883341 -0.000879 0.005623 -0.000363 |
| 234.9 | Bg | 0.5914 | 2.871742 2.955444 2.883500 -0.000991 0.005647 -0.000585 | 2.871742 2.955444 2.883500 0.000991 0.005647 0.000585 |
| 241.5 | Ag | 0.3798 | 2.869833 2.954077 2.883364 0.000000 0.006344 0.000000 | 2.873281 2.956422 2.883229 0.000000 0.004996 0.000000 |
| 248.3 | Bg | 0.6147 | 2.871772 2.955470 2.883569 0.000745 0.005652 0.000327 | 2.871772 2.955470 2.883569 -0.000745 0.005652 -0.000327 |
| 252.5 | Ag | 0.5351 | 2.872998 2.956745 2.883870 0.000000 0.003799 0.000000 | 2.870411 2.953854 2.882800 0.000000 0.007373 0.000000 |
| 279.3 | Bg | 0.4840 | 2.871646 2.955316 2.883359 -0.000244 0.005659 0.001417 | 2.871646 2.955316 2.883359 0.000244 0.005659 -0.001417 |
| 280.9 | Ag | 0.3253 | 2.870380 2.955020 2.884022 0.000000 0.005177 0.000000 | 2.872715 2.955379 2.882507 0.000000 0.006092 0.000000 |
| 285.6 | Ag | 0.4480 | 2.874388 2.957372 2.882626 0.000000 0.005709 0.000000 | 2.868957 2.953364 2.884085 0.000000 0.005539 0.000000 |
| 286.2 | Bg | 0.6177 | 2.871957 2.955690 2.883481 -0.001848 0.005658 -0.001630 | 2.871957 2.955690 2.883481 0.001848 0.005658 0.001630 |
| 295.4 | Ag | 0.5969 | 2.871044 2.951147 2.881813 0.000000 0.004959 0.000000 | 2.872654 2.959496 2.885155 0.000000 0.006345 0.000000 |
| 296.9 | Bg | 0.6032 | 2.871893 2.955373 2.883547 0.000697 0.005657 -0.001193 | 2.871893 2.955373 2.883547 -0.000697 0.005657 0.001193 |
| 323.0 | Bg | 0.4911 | 2.871738 2.955439 2.883419 0.000414 0.005636 -0.000141 | 2.871738 2.955439 2.883419 -0.000414 0.005636 0.000141 |
| 325.2 | Ag | 0.4790 | 2.871081 2.954674 2.882053 0.000000 0.005580 0.000000 | 2.872385 2.956147 2.884850 0.000000 0.005688 0.000000 |
| 334.0 | Bg | 0.6003 | 2.871945 2.955788 2.883693 0.000294 0.005637 -0.000563 | 2.871945 2.955788 2.883693 -0.000294 0.005637 0.000563 |
| 360.0 | Ag | 0.2747 | 2.872988 2.958232 2.882379 0.000000 0.005666 0.000000 | 2.869914 2.952057 2.884129 0.000000 0.005613 0.000000 |
| 378.3 | Bg | 0.5294 | 2.871728 2.955476 2.883456 0.001931 0.005589 0.002352 | 2.871728 2.955476 2.883456 -0.001931 0.005589 -0.002352 |
| 381.7 | Bg | 0.5386 | 2.871747 2.955524 2.883433 0.003740 0.005682 -0.000793 | 2.871747 2.955524 2.883433 -0.003740 0.005682 0.000793 |
| 394.9 | Ag | 0.5963 | 2.873641 2.958427 2.880308 0.000000 0.005527 0.000000 | 2.870088 2.952934 2.887207 0.000000 0.005750 0.000000 |
| 398.7 | Ag | 0.4405 | 2.869720 2.952252 2.882764 0.000000 0.008344 0.000000 | 2.873737 2.958638 2.883928 0.000000 0.002909 0.000000 |
| 400.6 | Bg | 0.5670 | 2.872054 2.955634 2.883603 -0.000918 0.005653 -0.004651 | 2.872054 2.955634 2.883603 0.000918 0.005653 0.004651 |
| 409.7 | Ag | 0.5057 | 2.876176 2.957690 2.882416 0.000000 0.005792 0.000000 | 2.867690 2.953301 2.884822 0.000000 0.005530 0.000000 |
| 430.7 | Ag | 0.5681 | 2.872855 2.956309 2.882559 0.000000 0.004998 0.000000 | 2.871242 2.955422 2.884498 0.000000 0.006198 0.000000 |
| 438.6 | Bg | 0.4655 | 2.871829 2.955370 2.883467 -0.002072 0.005638 0.003293 | 2.871829 2.955370 2.883467 0.002072 0.005638 -0.003293 |
| 448.5 | Bg | 0.5394 | 2.871761 2.955225 2.883481 0.005971 0.005614 0.000810 | 2.871761 2.955225 2.883481 -0.005971 0.005614 -0.000810 |
| 451.7 | Ag | 0.5408 | 2.869325 2.955427 2.884532 0.000000 0.005825 0.000000 | 2.874300 2.955418 2.882513 0.000000 0.005436 0.000000 |
| 467.5 | Ag | 0.4650 | 2.868886 2.955113 2.885430 0.000000 0.004253 0.000000 | 2.875449 2.956676 2.881628 0.000000 0.007161 0.000000 |
| 474.5 | Bg | 0.4520 | 2.872055 2.955622 2.883893 -0.002624 0.005621 0.002301 | 2.872055 2.955622 2.883893 0.002624 0.005621 -0.002301 |
| 478.1 | Ag | 0.4295 | 2.869661 2.954621 2.881602 0.000000 0.006271 0.000000 | 2.874259 2.956670 2.886027 0.000000 0.005038 0.000000 |
| 486.6 | Ag | 0.5297 | 2.878771 2.960988 2.888510 0.000000 0.006684 0.000000 | 2.865511 2.950872 2.879493 0.000000 0.004487 0.000000 |
| 486.7 | Bg | 0.5385 | 2.872704 2.955966 2.884192 -0.000099 0.005706 -0.002018 | 2.872704 2.955966 2.884192 0.000099 0.005706 0.002018 |
| 491.1 | Ag | 0.5305 | 2.876293 2.959230 2.889559 0.000000 0.006299 0.000000 | 2.869037 2.952826 2.878336 0.000000 0.004982 0.000000 |
| 508.1 | Bg | 0.5846 | 2.872053 2.955596 2.883625 -0.003767 0.005697 0.001542 | 2.872053 2.955596 2.883625 0.003767 0.005697 -0.001542 |
| 513.7 | Bg | 0.4810 | 2.872427 2.956223 2.884280 -0.000562 0.005578 0.000008 | 2.872427 2.956223 2.884280 0.000562 0.005578 -0.000008 |
| 519.7 | Ag | 0.5290 | 2.867930 2.954386 2.880954 0.000000 0.008321 0.000000 | 2.876056 2.956682 2.886337 0.000000 0.003122 0.000000 |
| 526.3 | Bg | 0.5353 | 2.873093 2.957048 2.884302 0.002220 0.005510 -0.000117 | 2.873093 2.957048 2.884302 -0.002220 0.005510 0.000117 |
| 544.2 | Ag | 0.5890 | 2.882595 2.953110 2.892729 0.000000 0.004676 0.000000 | 2.862663 2.958796 2.876233 0.000000 0.006480 0.000000 |
| 549.3 | Bg | 0.6244 | 2.872263 2.955987 2.884164 0.000719 0.005706 0.008532 | 2.872263 2.955987 2.884164 -0.000719 0.005706 -0.008532 |
| 551.2 | Ag | 0.4715 | 2.870625 2.953608 2.882807 0.000000 0.004542 0.000000 | 2.873634 2.957845 2.884809 0.000000 0.006479 0.000000 |
| 553.9 | Bg | 0.4399 | 2.872159 2.955696 2.883776 0.003022 0.005674 -0.001853 | 2.872159 2.955696 2.883776 -0.003022 0.005674 0.001853 |
| 557.3 | Ag | 0.4582 | 2.869799 2.953994 2.879853 0.000000 0.004719 0.000000 | 2.874155 2.956984 2.887392 0.000000 0.006644 0.000000 |
| 563.1 | Bg | 0.4296 | 2.871879 2.955505 2.883610 0.003533 0.005607 0.000988 | 2.871879 2.955505 2.883610 -0.003533 0.005607 -0.000988 |
| 580.8 | Ag | 0.4727 | 2.862476 2.959458 2.872728 0.000000 0.006359 0.000000 | 2.882792 2.953483 2.896113 0.000000 0.004920 0.000000 |
| 599.1 | Ag | 0.5308 | 2.877991 2.956123 2.881265 0.000000 0.005047 0.000000 | 2.868618 2.956467 2.887811 0.000000 0.006199 0.000000 |
| 599.1 | Bg | 0.5397 | 2.872095 2.955805 2.884284 0.000578 0.005618 -0.001486 | 2.872095 2.955805 2.884284 -0.000578 0.005618 0.001486 |
| 630.9 | Ag | 0.6469 | 2.867024 2.962773 2.884156 0.000000 0.002893 0.000000 | 2.879449 2.953249 2.887354 0.000000 0.008320 0.000000 |
| 632.6 | Bg | 0.5055 | 2.872485 2.955773 2.884147 -0.001940 0.005709 -0.001999 | 2.872485 2.955773 2.884147 0.001940 0.005709 0.001999 |
| 659.4 | Ag | 0.5365 | 2.868438 2.951277 2.886023 0.000000 0.006699 0.000000 | 2.876440 2.961205 2.882804 0.000000 0.004720 0.000000 |
| 732.1 | Bg | 0.3643 | 2.871813 2.955197 2.883602 0.001408 0.005556 -0.000376 | 2.871813 2.955197 2.883602 -0.001408 0.005556 0.000376 |
| 742.1 | Bg | 0.4020 | 2.871786 2.955452 2.883631 -0.000160 0.005708 -0.000450 | 2.871786 2.955452 2.883631 0.000160 0.005708 0.000450 |
| 749.0 | Ag | 0.4603 | 2.871668 2.949232 2.881821 0.000000 0.006078 0.000000 | 2.872305 2.961940 2.886456 0.000000 0.005188 0.000000 |
| 768.4 | Ag | 0.3532 | 2.872955 2.957834 2.884207 0.000000 0.007717 0.000000 | 2.871290 2.952797 2.882927 0.000000 0.003581 0.000000 |
| 778.0 | Bg | 0.3519 | 2.871952 2.955369 2.883316 -0.002462 0.005635 -0.000315 | 2.871952 2.955369 2.883316 0.002462 0.005635 0.000315 |
| 793.8 | Ag | 0.4396 | 2.866930 2.951821 2.886649 0.000000 0.010289 0.000000 | 2.877065 2.959311 2.881458 0.000000 0.001044 0.000000 |
| 801.4 | Bg | 0.3375 | 2.871549 2.955461 2.883608 -0.000421 0.005802 -0.000131 | 2.871549 2.955461 2.883608 0.000421 0.005802 0.000131 |
| 816.1 | Ag | 0.3193 | 2.871121 2.949008 2.879662 0.000000 0.003543 0.000000 | 2.871962 2.961989 2.887540 0.000000 0.007966 0.000000 |
| 816.8 | Bg | 0.3260 | 2.871522 2.955196 2.883400 -0.000173 0.005510 -0.001220 | 2.871522 2.955196 2.883400 0.000173 0.005510 0.001220 |
| 829.2 | Ag | 0.3188 | 2.867798 2.957859 2.888813 0.000000 0.002466 0.000000 | 2.875437 2.952699 2.878413 0.000000 0.008587 0.000000 |
| 843.3 | Bg | 0.2745 | 2.871736 2.955215 2.883116 -0.000540 0.005630 0.000603 | 2.871736 2.955215 2.883116 0.000540 0.005630 -0.000603 |
| 848.3 | Ag | 0.2807 | 2.867633 2.951087 2.883943 0.000000 0.005636 0.000000 | 2.875929 2.959539 2.882427 0.000000 0.005637 0.000000 |
| 951.9 | Bg | 0.2383 | 2.871465 2.955354 2.883207 0.001403 0.005625 0.000455 | 2.871465 2.955354 2.883207 -0.001403 0.005625 -0.000455 |
| 985.3 | Bg | 0.2339 | 2.871485 2.955653 2.883200 0.000429 0.005653 -0.000209 | 2.871485 2.955653 2.883200 -0.000429 0.005653 0.000209 |

So the Raman tensors, in Å²/√amu, are as follows, with one for each partner of a degenerate mode.

| cm⁻¹ | Symmetry | xx | yy | zz | yz | xz | xy |
| --- | --- | --- | --- | --- | --- | --- | --- |
| 56.4 | Ag | 0.007 | 0.061 | 0.042 | 0.000 | -0.315 | 0.000 |
| 101.0 | Ag | 0.163 | 0.064 | 0.005 | 0.000 | -0.005 | 0.000 |
| 111.6 | Bg | 0.000 | 0.000 | 0.000 | 0.067 | 0.000 | -0.044 |
| 116.2 | Ag | 0.031 | -0.025 | -0.101 | 0.000 | 0.080 | 0.000 |
| 127.1 | Ag | -0.094 | 0.052 | 0.048 | 0.000 | -0.036 | 0.000 |
| 151.5 | Ag | 0.106 | -0.056 | 0.047 | 0.000 | -0.200 | 0.000 |
| 160.2 | Ag | -0.059 | -0.101 | 0.124 | 0.000 | 0.325 | 0.000 |
| 172.4 | Bg | 0.000 | 0.000 | 0.000 | -0.078 | 0.000 | 0.128 |
| 203.2 | Ag | -0.017 | -0.201 | -0.203 | 0.000 | -0.027 | 0.000 |
| 212.2 | Bg | 0.000 | 0.000 | 0.000 | 0.012 | 0.000 | -0.066 |
| 219.4 | Ag | -0.218 | -0.068 | 0.177 | 0.000 | -0.189 | 0.000 |
| 229.3 | Bg | 0.000 | 0.000 | 0.000 | 0.076 | 0.000 | 0.031 |
| 234.9 | Bg | 0.000 | 0.000 | 0.000 | -0.070 | 0.000 | -0.041 |
| 241.5 | Ag | -0.190 | -0.130 | 0.007 | 0.000 | 0.074 | 0.000 |
| 248.3 | Bg | 0.000 | 0.000 | 0.000 | 0.051 | 0.000 | 0.022 |
| 252.5 | Ag | 0.101 | 0.113 | 0.042 | 0.000 | -0.140 | 0.000 |
| 279.3 | Bg | 0.000 | 0.000 | 0.000 | -0.021 | 0.000 | 0.123 |
| 280.9 | Ag | -0.151 | -0.023 | 0.098 | 0.000 | -0.059 | 0.000 |
| 285.6 | Ag | 0.254 | 0.188 | -0.068 | 0.000 | 0.008 | 0.000 |
| 286.2 | Bg | 0.000 | 0.000 | 0.000 | -0.126 | 0.000 | -0.111 |
| 295.4 | Ag | -0.057 | -0.293 | -0.117 | 0.000 | -0.049 | 0.000 |
| 296.9 | Bg | 0.000 | 0.000 | 0.000 | 0.048 | 0.000 | -0.083 |
| 323.0 | Bg | 0.000 | 0.000 | 0.000 | 0.035 | 0.000 | -0.012 |
| 325.2 | Ag | -0.057 | -0.065 | -0.122 | 0.000 | -0.005 | 0.000 |
| 334.0 | Bg | 0.000 | 0.000 | 0.000 | 0.021 | 0.000 | -0.039 |
| 360.0 | Ag | 0.235 | 0.472 | -0.134 | 0.000 | 0.004 | 0.000 |
| 378.3 | Bg | 0.000 | 0.000 | 0.000 | 0.153 | 0.000 | 0.186 |
| 381.7 | Bg | 0.000 | 0.000 | 0.000 | 0.291 | 0.000 | -0.062 |
| 394.9 | Ag | 0.125 | 0.193 | -0.243 | 0.000 | -0.008 | 0.000 |
| 398.7 | Ag | -0.191 | -0.304 | -0.055 | 0.000 | 0.259 | 0.000 |
| 400.6 | Bg | 0.000 | 0.000 | 0.000 | -0.068 | 0.000 | -0.344 |
| 409.7 | Ag | 0.352 | 0.182 | -0.100 | 0.000 | 0.011 | 0.000 |
| 430.7 | Ag | 0.060 | 0.033 | -0.072 | 0.000 | -0.044 | 0.000 |
| 438.6 | Bg | 0.000 | 0.000 | 0.000 | -0.187 | 0.000 | 0.297 |
| 448.5 | Bg | 0.000 | 0.000 | 0.000 | 0.464 | 0.000 | 0.063 |
| 451.7 | Ag | -0.193 | 0.000 | 0.078 | 0.000 | 0.015 | 0.000 |
| 467.5 | Ag | -0.296 | -0.071 | 0.172 | 0.000 | -0.131 | 0.000 |
| 474.5 | Bg | 0.000 | 0.000 | 0.000 | -0.244 | 0.000 | 0.214 |
| 478.1 | Ag | -0.225 | -0.100 | -0.216 | 0.000 | 0.060 | 0.000 |
| 486.6 | Ag | 0.525 | 0.401 | 0.357 | 0.000 | 0.087 | 0.000 |
| 486.7 | Bg | 0.000 | 0.000 | 0.000 | -0.008 | 0.000 | -0.157 |
| 491.1 | Ag | 0.287 | 0.253 | 0.444 | 0.000 | 0.052 | 0.000 |
| 508.1 | Bg | 0.000 | 0.000 | 0.000 | -0.270 | 0.000 | 0.111 |
| 513.7 | Bg | 0.000 | 0.000 | 0.000 | -0.049 | 0.000 | 0.001 |
| 519.7 | Ag | -0.322 | -0.091 | -0.213 | 0.000 | 0.206 | 0.000 |
| 526.3 | Bg | 0.000 | 0.000 | 0.000 | 0.174 | 0.000 | -0.009 |
| 544.2 | Ag | 0.710 | -0.203 | 0.588 | 0.000 | -0.064 | 0.000 |
| 549.3 | Bg | 0.000 | 0.000 | 0.000 | 0.048 | 0.000 | 0.573 |
| 551.2 | Ag | -0.134 | -0.189 | -0.089 | 0.000 | -0.086 | 0.000 |
| 553.9 | Bg | 0.000 | 0.000 | 0.000 | 0.288 | 0.000 | -0.177 |
| 557.3 | Ag | -0.199 | -0.137 | -0.345 | 0.000 | -0.088 | 0.000 |
| 563.1 | Bg | 0.000 | 0.000 | 0.000 | 0.345 | 0.000 | 0.096 |
| 580.8 | Ag | -0.902 | 0.265 | -1.038 | 0.000 | 0.064 | 0.000 |
| 599.1 | Ag | 0.370 | -0.014 | -0.259 | 0.000 | -0.046 | 0.000 |
| 599.1 | Bg | 0.000 | 0.000 | 0.000 | 0.045 | 0.000 | -0.116 |
| 630.9 | Ag | -0.403 | 0.309 | -0.104 | 0.000 | -0.176 | 0.000 |
| 632.6 | Bg | 0.000 | 0.000 | 0.000 | -0.161 | 0.000 | -0.166 |
| 659.4 | Ag | -0.313 | -0.388 | 0.126 | 0.000 | 0.077 | 0.000 |
| 732.1 | Bg | 0.000 | 0.000 | 0.000 | 0.162 | 0.000 | -0.043 |
| 742.1 | Bg | 0.000 | 0.000 | 0.000 | -0.017 | 0.000 | -0.047 |
| 749.0 | Ag | -0.029 | -0.579 | -0.211 | 0.000 | 0.041 | 0.000 |
| 768.4 | Ag | 0.099 | 0.299 | 0.076 | 0.000 | 0.246 | 0.000 |
| 778.0 | Bg | 0.000 | 0.000 | 0.000 | -0.293 | 0.000 | -0.038 |
| 793.8 | Ag | -0.484 | -0.357 | 0.248 | 0.000 | 0.441 | 0.000 |
| 801.4 | Bg | 0.000 | 0.000 | 0.000 | -0.052 | 0.000 | -0.016 |
| 816.1 | Ag | -0.055 | -0.853 | -0.518 | 0.000 | -0.291 | 0.000 |
| 816.8 | Bg | 0.000 | 0.000 | 0.000 | -0.022 | 0.000 | -0.157 |
| 829.2 | Ag | -0.503 | 0.339 | 0.684 | 0.000 | -0.403 | 0.000 |
| 843.3 | Bg | 0.000 | 0.000 | 0.000 | -0.083 | 0.000 | 0.092 |
| 848.3 | Ag | -0.620 | -0.632 | 0.113 | 0.000 | 0.000 | 0.000 |
| 951.9 | Bg | 0.000 | 0.000 | 0.000 | 0.247 | 0.000 | 0.080 |
| 985.3 | Bg | 0.000 | 0.000 | 0.000 | 0.077 | 0.000 | -0.037 |

## The lines of a powder

A powder sees only a tensor's mean a and its anisotropy γ, summed in squares over any partners. The activity, here for each primitive cell, is 45a² + 7γ², and the depolarisation ratio is 3γ²/(45a² + 4γ²), which is 0.75 unless the mode keeps the whole symmetry. For the strongest line, at 56 cm⁻¹ (Ag), a² = 0.0013 and γ² = 0.2994 Å⁴/amu, so 45a² + 7γ² = 2.16. A line's area is the activity times (ν₀ − ν)⁴ (n + 1)/ν, where ν₀ is the laser's 18,797 cm⁻¹ and n is the mode's occupation, here 3.219 at 300 K. As the share of the light that is sent straight back, this line's is 22.0 × 10⁻⁹ per cm and steradian.

| cm⁻¹ | Symmetry | a² | γ² | Activity (Å⁴/amu) | Depolarisation | Area (strongest = 100) | Kinetic energy and motion |
| --- | --- | --- | --- | --- | --- | --- | --- |
| 56.4 | Ag | 0.0013 | 0.299 | 2.16 | 0.71 | 100.0 | Gd 91% |
| 101.0 | Ag | 0.0060 | 0.0192 | 0.405 | 0.17 | 6.4 | Gd 71% |
| 111.6 | Bg | 0 | 0.0193 | 0.135 | 0.75 | 1.8 | Gd 86% |
| 116.2 | Ag | 0.0010 | 0.0324 | 0.272 | 0.56 | 3.4 | K 88% |
| 127.1 | Ag | 0 | 0.0247 | 0.173 | 0.75 | 1.8 | K 68% |
| 151.5 | Ag | 0.0010 | 0.140 | 1.03 | 0.69 | 8.0 | O 68%, Al 22% |
| 160.2 | Ag | 0.0001 | 0.360 | 2.52 | 0.75 | 17.8 | O 71%, Al 17% |
| 172.4 | Bg | 0 | 0.0670 | 0.469 | 0.75 | 2.9 | O 55%, Al 20% |
| 203.2 | Ag | 0.0197 | 0.0365 | 1.14 | 0.11 | 5.4 | O 61%, Al 33% |
| 212.2 | Bg | 0 | 0.0134 | 0.0939 | 0.75 | 0.4 | K 72%, O 17% |
| 219.4 | Ag | 0.0013 | 0.226 | 1.64 | 0.70 | 6.9 | O 76%, Al 20% |
| 229.3 | Bg | 0 | 0.0203 | 0.142 | 0.75 | 0.6 | O 61%, Al 39% |
| 234.9 | Bg | 0 | 0.0200 | 0.140 | 0.75 | 0.5 | Al 50%, O 49% |
| 241.5 | Ag | 0.0109 | 0.0475 | 0.821 | 0.21 | 3.0 | O 81% |
| 248.3 | Bg | 0 | 0.0093 | 0.0648 | 0.75 | 0.2 | Al 49%, O 49% |
| 252.5 | Ag | 0.0073 | 0.0633 | 0.772 | 0.33 | 2.6 | O 64%, Al 33% |
| 279.3 | Bg | 0 | 0.0466 | 0.326 | 0.75 | 0.9 | O 71%, Al 28% |
| 280.9 | Ag | 0.0006 | 0.0567 | 0.426 | 0.67 | 1.2 | O 86% |
| 285.6 | Ag | 0.0155 | 0.0872 | 1.31 | 0.25 | 3.6 | O 63%, Al 33% |
| 286.2 | Bg | 0 | 0.0840 | 0.588 | 0.75 | 1.6 | Al 56%, O 43% |
| 295.4 | Ag | 0.0243 | 0.0525 | 1.46 | 0.12 | 3.8 | Al 59%, O 40% |
| 296.9 | Bg | 0 | 0.0277 | 0.194 | 0.75 | 0.5 | Al 61%, O 37% |
| 323.0 | Bg | 0 | 0.0042 | 0.0293 | 0.75 | 0.1 | Al 83%, O 16% |
| 325.2 | Ag | 0.0066 | 0.0039 | 0.325 | 0.04 | 0.7 | Al 84%, O 16% |
| 334.0 | Bg | 0 | 0.0059 | 0.0414 | 0.75 | 0.1 | Al 68%, O 31% |
| 360.0 | Ag | 0.0364 | 0.279 | 3.59 | 0.30 | 7.1 | O 70%, Al 28% |
| 378.3 | Bg | 0 | 0.174 | 1.22 | 0.75 | 2.2 | O 75%, Al 25% |
| 381.7 | Bg | 0 | 0.266 | 1.86 | 0.75 | 3.4 | O 77%, Al 23% |
| 394.9 | Ag | 0.0006 | 0.165 | 1.18 | 0.72 | 2.0 | O 74%, Al 25% |
| 398.7 | Ag | 0.0337 | 0.247 | 3.25 | 0.30 | 5.5 | O 75%, Al 25% |
| 400.6 | Bg | 0 | 0.369 | 2.58 | 0.75 | 4.3 | O 57%, Al 43% |
| 409.7 | Ag | 0.0210 | 0.157 | 2.04 | 0.30 | 3.3 | Al 57%, O 43% |
| 430.7 | Ag | 0 | 0.0203 | 0.144 | 0.73 | 0.2 | O 74%, Al 25% |
| 438.6 | Bg | 0 | 0.369 | 2.58 | 0.75 | 3.8 | O 61%, Al 39% |
| 448.5 | Bg | 0 | 0.659 | 4.61 | 0.75 | 6.6 | O 59%, Al 41%; stretches Al–O |
| 451.7 | Ag | 0.0015 | 0.0592 | 0.480 | 0.59 | 0.7 | O 68%, Al 32%; stretches Al–O |
| 467.5 | Ag | 0.0042 | 0.216 | 1.70 | 0.61 | 2.3 | O 67%, Al 32% |
| 474.5 | Bg | 0 | 0.315 | 2.20 | 0.75 | 2.9 | O 51%, Al 49% |
| 478.1 | Ag | 0.0325 | 0.0254 | 1.64 | 0.05 | 2.2 | O 52%, Al 48% |
| 486.6 | Ag | 0.183 | 0.0455 | 8.55 | 0.02 | 11.0 | O 62%, Al 38% |
| 486.7 | Bg | 0 | 0.0743 | 0.520 | 0.75 | 0.7 | O 53%, Al 47% |
| 491.1 | Ag | 0.108 | 0.0392 | 5.11 | 0.02 | 6.5 | O 56%, Al 44% |
| 508.1 | Bg | 0 | 0.256 | 1.79 | 0.75 | 2.2 | Al 58%, O 42%; stretches Al–O |
| 513.7 | Bg | 0 | 0.0072 | 0.0505 | 0.75 | 0.1 | O 94% |
| 519.7 | Ag | 0.0436 | 0.168 | 3.14 | 0.19 | 3.7 | O 59%, Al 41%; stretches Al–O |
| 526.3 | Bg | 0 | 0.0911 | 0.637 | 0.75 | 0.7 | O 72%, Al 28% |
| 544.2 | Ag | 0.133 | 0.748 | 11.2 | 0.25 | 12.4 | O 69%, Al 31%; stretches Al–O |
| 549.3 | Bg | 0 | 0.993 | 6.95 | 0.75 | 7.6 | Al 59%, O 40%; stretches Al–O |
| 551.2 | Ag | 0.0188 | 0.0297 | 1.05 | 0.09 | 1.1 | Al 54%, O 46%; stretches Al–O |
| 553.9 | Bg | 0 | 0.343 | 2.40 | 0.75 | 2.6 | O 75%, Al 25%; stretches Al–O |
| 557.3 | Ag | 0.0516 | 0.0576 | 2.73 | 0.07 | 2.9 | Al 62%, O 38%; stretches Al–O |
| 563.1 | Bg | 0 | 0.385 | 2.69 | 0.75 | 2.8 | O 59%, Al 41%; stretches Al–O |
| 580.8 | Ag | 0.311 | 1.55 | 24.9 | 0.23 | 25.3 | O 66%, Al 34% |
| 599.1 | Ag | 0.0011 | 0.308 | 2.20 | 0.72 | 2.1 | O 70%, Al 30%; stretches Al–O |
| 599.1 | Bg | 0 | 0.0461 | 0.323 | 0.75 | 0.3 | O 61%, Al 39%; stretches Al–O |
| 630.9 | Ag | 0.0043 | 0.476 | 3.53 | 0.68 | 3.2 | Al 53%, O 47%; stretches Al–O |
| 632.6 | Bg | 0 | 0.160 | 1.12 | 0.75 | 1.0 | O 62%, Al 38%; stretches Al–O |
| 659.4 | Ag | 0.0368 | 0.249 | 3.40 | 0.28 | 2.9 | O 51%, Al 49%; stretches Al–O |
| 732.1 | Bg | 0 | 0.0845 | 0.591 | 0.75 | 0.4 | O 80%, Al 20%; stretches Al–O |
| 742.1 | Bg | 0 | 0.0075 | 0.0522 | 0.75 | 0.0 | O 72%, Al 28%; stretches Al–O |
| 749.0 | Ag | 0.0746 | 0.241 | 5.04 | 0.17 | 3.7 | O 68%, Al 32%; stretches Al–O |
| 768.4 | Ag | 0.0250 | 0.226 | 2.71 | 0.33 | 1.9 | O 82%, Al 18%; stretches Al–O |
| 778.0 | Bg | 0 | 0.263 | 1.84 | 0.75 | 1.3 | O 78%, Al 22%; stretches Al–O |
| 793.8 | Ag | 0.0391 | 1.04 | 9.06 | 0.53 | 6.2 | O 73%, Al 27%; stretches Al–O |
| 801.4 | Bg | 0 | 0.0090 | 0.0631 | 0.75 | 0.0 | O 84%, Al 16%; stretches Al–O |
| 816.1 | Ag | 0.226 | 0.734 | 15.3 | 0.17 | 10.1 | O 73%, Al 27%; stretches Al–O |
| 816.8 | Bg | 0 | 0.0754 | 0.528 | 0.75 | 0.3 | O 78%, Al 22%; stretches Al–O |
| 829.2 | Ag | 0.0302 | 1.60 | 12.6 | 0.62 | 8.1 | O 75%, Al 25%; stretches Al–O |
| 843.3 | Bg | 0 | 0.0459 | 0.321 | 0.75 | 0.2 | O 83%, Al 17%; stretches Al–O |
| 848.3 | Ag | 0.144 | 0.546 | 10.3 | 0.19 | 6.4 | O 81%, Al 19%; stretches Al–O |
| 951.9 | Bg | 0 | 0.202 | 1.42 | 0.75 | 0.8 | O 79%, Al 21%; stretches Al–O |
| 985.3 | Bg | 0 | 0.0220 | 0.154 | 0.75 | 0.1 | O 76%, Al 24%; stretches Al–O |

The Raman tensors are static ones, which hold for a laser well below the crystal's electronic transitions. The laser's 2.33 eV is 2.42 eV below the smallest calculated gap. A band gap doesn't give the energies of any transitions within the f shell of Gd, which can lie below it. One near the laser's energy could change the lines' strengths.

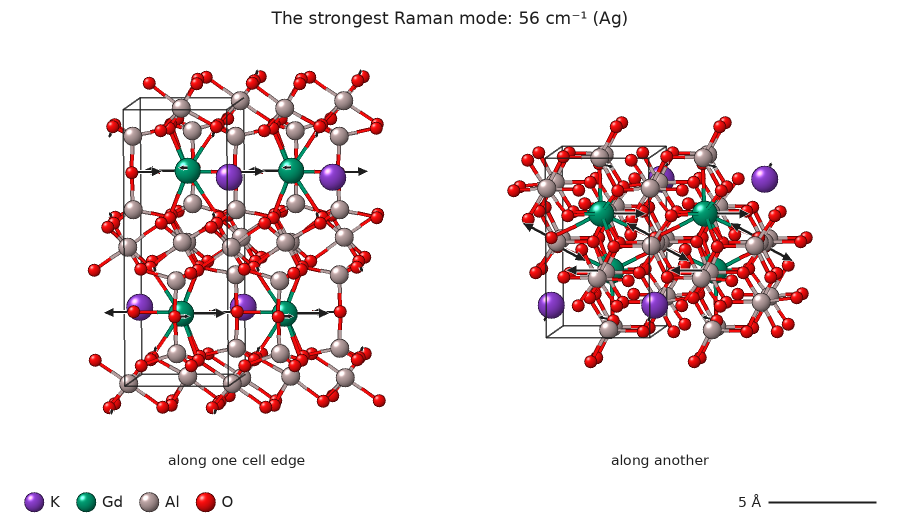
The strongest Raman mode of polymorph F1 of KGdAl8O14, at 56 cm⁻¹ (Ag). Its kinetic energy and motion: Gd 91%. The arrows give the atoms' displacements, much enlarged and seen along two edges of the cell. Those under 15% of the largest are left out.

With each line a Lorentzian of 6 cm⁻¹, an assumed width, the spectrum's peaks are as follows, in % of the tallest.

| cm⁻¹ | Height |
| --- | --- |
| 56 | 100.0 |
| 101 | 7.3 |
| 116 | 4.7 |
| 127 | 2.7 |
| 152 | 10.2 |
| 160 | 19.0 |
| 172 | 4.3 |
| 203 | 6.0 |
| 220 | 7.4 |
| 242 | 3.6 |
| 252 | 3.1 |
| 286 | 6.2 |
| 296 | 4.9 |
| 325 | 1.0 |
| 360 | 7.4 |
| 381 | 5.1 |
| 399 | 10.2 |
| 410 | 4.5 |
| 439 | 4.8 |
| 448 | 7.6 |
| 468 | 3.7 |
| 475 | 5.5 |
| 478 | 5.4 |
| 487 | 14.5 |
| 508 | 3.2 |
| 520 | 4.6 |
| 544 | 15.4 |
| 549 | 13.2 |
| 563 | 5.3 |
| 581 | 25.7 |
| 599 | 3.3 |
| 631 | 4.2 |
| 660 | 3.1 |
| 732 | 0.7 |
| 749 | 3.9 |
| 768 | 2.3 |
| 778 | 1.8 |
| 794 | 6.5 |
| 816 | 11.0 |
| 829 | 8.9 |
| 848 | 6.8 |
| 952 | 0.8 |
| 985 | 0.1 |

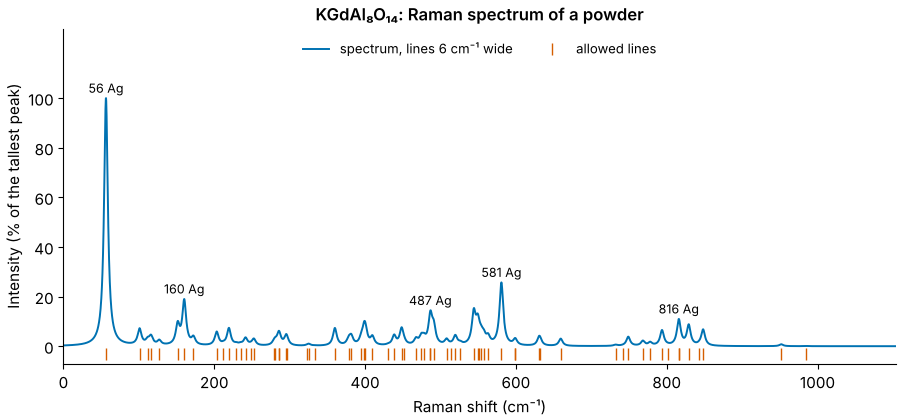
The Stokes Raman spectrum of a powder of polymorph F1 of KGdAl8O14, for a laser at 532 nm and 300 K, with resonance left out, with an assumed width of 6 cm⁻¹. The ticks mark every real line that symmetry allows.

## Error bars

Strong modes were repeated from a mesh of 5×3×2, which returned:

| cm⁻¹ | Symmetry | Q | At +Q | At −Q |
| --- | --- | --- | --- | --- |
| 56.4 | Ag | 0.5578 | 2.875077 2.965048 2.885965 0.000000 0.001375 0.000000 | 2.874862 2.963419 2.884855 0.000000 0.009735 0.000000 |
| 580.8 | Ag | 0.4727 | 2.866190 2.969042 2.875105 0.000000 0.006323 0.000000 | 2.886718 2.962823 2.898616 0.000000 0.004889 0.000000 |

For the mode at 56 cm⁻¹ (Ag), the tensor above, which is averaged over the symmetry, has a summed square of 0.2037 Å⁴/amu. Times (8πQ/V)², with V = 527.20 Å³, that is 0.000144 for the change in ε∞. The repeat gives 0.0001437, which differs by 1%, rounded up. For the mode at 581 cm⁻¹ (Ag), the tensor above, which is averaged over the symmetry, has a summed square of 1.968 Å⁴/amu. Times (8πQ/V)², with V = 527.20 Å³, that is 0.0009994 for the change in ε∞. The repeat gives 0.001017, which differs by 2%, rounded up. The areas are uncertain by about as much.

The error bars are numerical, and rounded up. They leave out the functional's own error, which is usually the larger, and all effects of temperature.

```
Our DFT code, HSE06 with spin, ε∞ of a frozen mode: 48 atoms (P2_1/m at rest), 3×2×1 k-points, 500 eV, 42 s (median of 144 runs) on one NVIDIA GB200 GPU
Our DFT code, HSE06 with spin, ε∞ of a frozen mode, from a finer mesh: 48 atoms (P2_1/m at rest), 5×3×2 k-points, 500 eV, 160 s (median of 4 runs) on one NVIDIA GB200 GPU
```

## Limits

The polarisability is the static one. Widths are assumed, and overtones and longitudinal lines are left out.
